# Infrared spectrum and reflectivity: Ce3Tl2Zn2O9, polymorph S1

The nominal charges in Ce3Tl2Zn2O9 are Ce +4, Tl +1, Zn +2 and O -2.

## The lines

A vibration absorbs infrared light if it moves charge. Its dipole p is the sum over the atoms of the Born charge times the mass-weighted eigenvector over the root of the mass. The modes are from r²SCAN+rVV10 and the Born charges from r²SCAN, both in our DFT code. A line's strength, averaged over directions, is 974.88 |p|² in km/mol of cells, with p in e/√amu. For the strongest, at 261 cm⁻¹ (A), that is 974.88 × 3.89784 = 3799.9 km/mol, or 950.0 for each of the cell's 4 formula units.

| cm⁻¹ | µm | Symmetry | Strength (km/mol per formula unit) | Share of all (%) | Share along x, y, z (%) | Kinetic energy and motion |
| --- | --- | --- | --- | --- | --- | --- |
| 26.0 | 385.1 | A | 0.686 | 0.0 | 41 50 8 | Tl 76% |
| 29.6 | 337.5 | A | 2.09 | 0.0 | 5 21 74 | Tl 85% |
| 31.8 | 314.4 | A | 0.344 | 0.0 | 5 29 66 | Tl 76%, Ce 15% |
| 34.5 | 289.6 | A | 0.965 | 0.0 | 54 46 0 | Tl 77%, Ce 15% |
| 35.9 | 278.9 | A | 3.50 | 0.0 | 11 24 65 | Tl 86% |
| 38.3 | 260.9 | A | 4.78 | 0.0 | 45 17 38 | Tl 74% |
| 40.9 | 244.8 | A | 0.887 | 0.0 | 3 23 75 | Tl 81% |
| 42.0 | 238.0 | A | 4.64 | 0.0 | 12 43 44 | Tl 73% |
| 44.7 | 223.7 | A | 2.60 | 0.0 | 16 37 47 | Tl 79% |
| 45.2 | 221.3 | A | 0.968 | 0.0 | 14 0 85 | Tl 88% |
| 48.7 | 205.4 | A | 6.64 | 0.0 | 23 16 61 | Tl 84% |
| 50.5 | 197.9 | A | 7.50 | 0.0 | 68 15 16 | Tl 79% |
| 52.6 | 190.0 | A | 7.59 | 0.0 | 16 19 65 | Tl 74% |
| 56.2 | 177.8 | A | 7.41 | 0.0 | 57 43 0 | Tl 83% |
| 57.9 | 172.6 | A | 4.36 | 0.0 | 15 29 56 | Tl 71% |
| 60.2 | 166.1 | A | 3.04 | 0.0 | 3 94 3 | Tl 87% |
| 61.3 | 163.2 | A | 1.02 | 0.0 | 55 39 6 | Tl 83% |
| 62.9 | 158.9 | A | 16.9 | 0.1 | 2 3 94 | Tl 75% |
| 66.5 | 150.3 | A | 2.95 | 0.0 | 68 23 9 | Tl 71% |
| 67.0 | 149.4 | A | 15.1 | 0.1 | 31 69 0 | Tl 32%, Ce 31%, O 26% |
| 71.3 | 140.3 | A | 1.89 | 0.0 | 9 73 17 | Tl 64%, O 22% |
| 73.1 | 136.9 | A | 5.74 | 0.0 | 0 86 14 | Tl 60%, Ce 19% |
| 74.8 | 133.7 | A | 3.77 | 0.0 | 2 82 16 | Tl 61% |
| 76.6 | 130.5 | A | 10.5 | 0.1 | 43 55 2 | Tl 54%, O 21% |
| 78.0 | 128.2 | A | 8.63 | 0.1 | 25 14 61 | Tl 86% |
| 79.6 | 125.6 | A | 1.41 | 0.0 | 15 57 29 | Tl 66% |
| 84.2 | 118.8 | A | 27.3 | 0.2 | 63 0 36 | Tl 47%, Zn 23%, Ce 16% |
| 84.9 | 117.8 | A | 1.66 | 0.0 | 88 11 0 | Tl 47%, Zn 33% |
| 88.4 | 113.1 | A | 31.9 | 0.2 | 22 37 41 | Tl 40%, Zn 27%, O 17% |
| 92.3 | 108.3 | A | 13.4 | 0.1 | 48 51 1 | Ce 46%, Zn 28% |
| 94.0 | 106.4 | A | 13.0 | 0.1 | 78 19 2 | Zn 35%, Ce 29%, Tl 25% |
| 97.8 | 102.2 | A | 11.5 | 0.1 | 80 12 8 | Ce 79% |
| 99.6 | 100.4 | A | 8.17 | 0.1 | 67 25 7 | Zn 49%, Ce 34% |
| 100.5 | 99.5 | A | 0.226 | 0.0 | 1 10 89 | Ce 73%, Zn 20% |
| 101.1 | 98.9 | A | 5.70 | 0.0 | 64 36 0 | Ce 77% |
| 102.7 | 97.4 | A | 3.94 | 0.0 | 44 47 9 | Ce 58%, Zn 27% |
| 103.3 | 96.8 | A | 1.59 | 0.0 | 0 83 17 | Ce 71% |
| 104.1 | 96.1 | A | 1.53 | 0.0 | 83 10 8 | Ce 73%, Zn 17% |
| 107.0 | 93.5 | A | 4.77 | 0.0 | 37 61 3 | Ce 59%, Zn 27% |
| 107.6 | 93.0 | A | 4.23 | 0.0 | 99 1 0 | Ce 68%, Zn 21% |
| 108.7 | 92.0 | A | 4.94 | 0.0 | 4 78 18 | Ce 59%, Zn 26% |
| 108.7 | 92.0 | A | 2.10 | 0.0 | 12 6 83 | Ce 73%, Zn 16% |
| 111.2 | 90.0 | A | 1.90 | 0.0 | 10 25 65 | Ce 44%, Zn 43% |
| 111.8 | 89.4 | A | 2.09 | 0.0 | 36 28 36 | Zn 46%, Ce 41% |
| 117.1 | 85.4 | A | 13.6 | 0.1 | 50 19 30 | Ce 47%, Zn 38% |
| 117.3 | 85.3 | A | 0.611 | 0.0 | 18 5 77 | Zn 45%, Ce 40% |
| 121.5 | 82.3 | A | 4.45 | 0.0 | 41 23 37 | Ce 58%, Zn 24%, O 16% |
| 122.1 | 81.9 | A | 19.7 | 0.1 | 63 14 23 | Ce 67%, Zn 22% |
| 123.2 | 81.2 | A | 9.64 | 0.1 | 47 0 53 | Ce 60%, Zn 26% |
| 124.6 | 80.3 | A | 2.59 | 0.0 | 48 3 49 | Ce 56%, Zn 31% |
| 126.3 | 79.2 | A | 1.71 | 0.0 | 74 7 19 | Ce 50%, Zn 35% |
| 127.7 | 78.3 | A | 13.0 | 0.1 | 2 76 21 | Ce 59%, Zn 31% |
| 129.2 | 77.4 | A | 9.60 | 0.1 | 84 11 4 | Zn 54%, Ce 29% |
| 131.1 | 76.3 | A | 13.0 | 0.1 | 54 17 30 | Ce 59%, Zn 29% |
| 132.2 | 75.6 | A | 15.9 | 0.1 | 52 47 1 | Ce 53%, Zn 34% |
| 134.2 | 74.5 | A | 7.10 | 0.0 | 2 66 32 | Ce 77% |
| 135.3 | 73.9 | A | 38.8 | 0.3 | 49 39 12 | Zn 48%, Ce 37% |
| 139.2 | 71.9 | A | 1.68 | 0.0 | 2 87 12 | Ce 55%, Zn 29% |
| 142.1 | 70.4 | A | 13.4 | 0.1 | 12 85 2 | Ce 43%, Zn 40% |
| 143.2 | 69.8 | A | 46.2 | 0.3 | 36 64 0 | Zn 41%, Ce 25%, O 25% |
| 149.3 | 67.0 | A | 88.3 | 0.6 | 96 0 3 | Ce 39%, O 32%, Zn 27% |
| 151.1 | 66.2 | A | 2.96 | 0.0 | 40 2 59 | Zn 43%, Ce 29%, O 25% |
| 157.1 | 63.7 | A | 23.8 | 0.2 | 16 84 0 | Ce 37%, Zn 33%, O 26% |
| 160.7 | 62.2 | A | 43.3 | 0.3 | 12 88 0 | Zn 36%, Ce 33%, O 29% |
| 161.2 | 62.1 | A | 20.7 | 0.1 | 11 2 87 | O 41%, Zn 37%, Ce 15% |
| 166.4 | 60.1 | A | 13.8 | 0.1 | 4 41 55 | Zn 43%, O 28%, Ce 25% |
| 167.7 | 59.6 | A | 22.0 | 0.1 | 6 45 49 | Zn 45%, O 30%, Ce 21% |
| 170.0 | 58.8 | A | 31.6 | 0.2 | 55 36 9 | O 81% |
| 171.5 | 58.3 | A | 15.4 | 0.1 | 94 0 6 | O 42%, Ce 30%, Zn 25% |
| 180.0 | 55.6 | A | 25.8 | 0.2 | 0 31 68 | Zn 33%, O 33%, Ce 33% |
| 180.4 | 55.4 | A | 11.3 | 0.1 | 85 15 0 | Zn 47%, O 28%, Ce 21% |
| 184.3 | 54.3 | A | 25.6 | 0.2 | 4 86 10 | O 61%, Ce 24% |
| 185.9 | 53.8 | A | 23.2 | 0.2 | 1 12 87 | Ce 55%, O 30% |
| 189.0 | 52.9 | A | 87.3 | 0.6 | 17 5 78 | Ce 48%, O 28%, Zn 21% |
| 191.4 | 52.3 | A | 29.0 | 0.2 | 29 22 50 | Ce 41%, O 38%, Zn 19% |
| 193.4 | 51.7 | A | 3.54 | 0.0 | 34 44 22 | Ce 55%, O 29% |
| 195.8 | 51.1 | A | 5.47 | 0.0 | 64 20 16 | O 73%, Ce 21% |
| 197.0 | 50.8 | A | 28.2 | 0.2 | 48 42 11 | O 52%, Ce 35% |
| 200.1 | 50.0 | A | 6.75 | 0.0 | 5 6 90 | Ce 47%, O 29%, Zn 22% |
| 201.3 | 49.7 | A | 4.62 | 0.0 | 16 84 0 | O 77% |
| 205.2 | 48.7 | A | 45.0 | 0.3 | 86 0 14 | O 65%, Ce 25% |
| 208.9 | 47.9 | A | 12.8 | 0.1 | 37 19 44 | Ce 58%, O 26% |
| 211.6 | 47.3 | A | 33.1 | 0.2 | 34 31 35 | Ce 40%, O 36%, Zn 23% |
| 213.3 | 46.9 | A | 76.8 | 0.5 | 43 1 56 | Ce 45%, O 40% |
| 218.4 | 45.8 | A | 171 | 1.1 | 73 20 6 | O 59%, Ce 23%, Zn 17% |
| 221.9 | 45.1 | A | 98.3 | 0.6 | 41 55 4 | O 64%, Ce 21% |
| 222.7 | 44.9 | A | 42.6 | 0.3 | 17 72 11 | O 51%, Ce 27%, Zn 20% |
| 224.5 | 44.5 | A | 83.2 | 0.5 | 8 19 73 | O 52%, Ce 36% |
| 226.2 | 44.2 | A | 63.9 | 0.4 | 68 30 2 | O 79% |
| 227.8 | 43.9 | A | 60.3 | 0.4 | 28 49 23 | O 63%, Ce 27% |
| 232.2 | 43.1 | A | 35.1 | 0.2 | 20 75 5 | O 69%, Ce 21% |
| 234.3 | 42.7 | A | 154 | 1.0 | 30 70 0 | O 63%, Ce 29% |
| 236.2 | 42.3 | A | 114 | 0.7 | 32 38 30 | O 72%, Ce 21% |
| 239.2 | 41.8 | A | 244 | 1.6 | 19 62 19 | O 53%, Ce 24%, Zn 22% |
| 239.9 | 41.7 | A | 218 | 1.4 | 73 14 13 | O 60%, Ce 21%, Zn 18% |
| 240.9 | 41.5 | A | 119 | 0.8 | 7 87 6 | O 75%, Ce 17% |
| 242.3 | 41.3 | A | 41.1 | 0.3 | 17 69 15 | O 71%, Ce 18% |
| 246.3 | 40.6 | A | 204 | 1.3 | 14 79 7 | O 67%, Ce 20% |
| 251.1 | 39.8 | A | 884 | 5.7 | 7 90 3 | O 71%, Ce 18% |
| 251.8 | 39.7 | A | 346 | 2.2 | 74 14 11 | O 70%, Ce 20% |
| 253.7 | 39.4 | A | 388 | 2.5 | 1 98 1 | O 66%, Ce 26% |
| 257.0 | 38.9 | A | 47.8 | 0.3 | 14 86 0 | O 69%, Ce 16% |
| 259.7 | 38.5 | A | 688 | 4.5 | 100 0 0 | O 75% |
| 261.0 | 38.3 | A | 950 | 6.1 | 81 19 0 | O 76% |
| 264.5 | 37.8 | A | 530 | 3.4 | 0 100 0 | O 77%, Zn 15% |
| 268.4 | 37.3 | A | 407 | 2.6 | 1 99 1 | O 76% |
| 269.1 | 37.2 | A | 440 | 2.9 | 69 31 0 | O 78% |
| 271.1 | 36.9 | A | 230 | 1.5 | 86 9 5 | O 68%, Ce 19% |
| 276.7 | 36.1 | A | 244 | 1.6 | 42 50 8 | O 52%, Ce 30%, Zn 18% |
| 279.5 | 35.8 | A | 547 | 3.5 | 70 28 2 | O 76% |
| 281.3 | 35.5 | A | 431 | 2.8 | 38 25 37 | O 82% |
| 287.9 | 34.7 | A | 284 | 1.8 | 46 3 51 | O 86% |
| 289.0 | 34.6 | A | 26.4 | 0.2 | 1 12 88 | O 84% |
| 293.2 | 34.1 | A | 27.4 | 0.2 | 89 8 3 | O 89% |
| 297.2 | 33.6 | A | 84.7 | 0.5 | 99 0 1 | O 86% |
| 301.8 | 33.1 | A | 4.67 | 0.0 | 6 45 48 | O 90% |
| 306.8 | 32.6 | A | 134 | 0.9 | 35 23 42 | O 93% |
| 310.3 | 32.2 | A | 551 | 3.6 | 7 1 92 | O 88% |
| 315.6 | 31.7 | A | 66.0 | 0.4 | 10 56 34 | O 92% |
| 328.9 | 30.4 | A | 330 | 2.1 | 2 4 95 | O 91% |
| 330.0 | 30.3 | A | 763 | 4.9 | 0 0 100 | O 91% |
| 333.6 | 30.0 | A | 160 | 1.0 | 1 0 99 | O 93% |
| 337.1 | 29.7 | A | 286 | 1.9 | 29 7 64 | O 93% |
| 338.3 | 29.6 | A | 230 | 1.5 | 38 0 62 | O 95% |
| 341.6 | 29.3 | A | 95.9 | 0.6 | 11 31 58 | O 96% |
| 345.2 | 29.0 | A | 68.2 | 0.4 | 21 79 0 | O 97% |
| 347.2 | 28.8 | A | 190 | 1.2 | 38 21 41 | O 97% |
| 348.2 | 28.7 | A | 174 | 1.1 | 69 29 2 | O 96% |
| 349.0 | 28.7 | A | 77.2 | 0.5 | 2 18 80 | O 92% |
| 351.9 | 28.4 | A | 176 | 1.1 | 32 12 56 | O 96% |
| 352.8 | 28.3 | A | 154 | 1.0 | 0 49 50 | O 94% |
| 357.9 | 27.9 | A | 101 | 0.7 | 82 10 9 | O 96% |
| 359.4 | 27.8 | A | 26.2 | 0.2 | 1 69 30 | O 94% |
| 365.1 | 27.4 | A | 131 | 0.8 | 34 12 54 | O 95% |
| 365.9 | 27.3 | A | 27.7 | 0.2 | 86 0 14 | O 93% |
| 368.6 | 27.1 | A | 86.1 | 0.6 | 0 76 24 | O 97% |
| 371.6 | 26.9 | A | 94.4 | 0.6 | 20 40 40 | O 89% |
| 371.7 | 26.9 | A | 101 | 0.7 | 30 66 3 | O 94% |
| 374.1 | 26.7 | A | 81.9 | 0.5 | 45 2 53 | O 94% |
| 384.6 | 26.0 | A | 28.1 | 0.2 | 44 27 29 | O 96% |
| 385.9 | 25.9 | A | 157 | 1.0 | 1 0 99 | O 93% |
| 392.3 | 25.5 | A | 176 | 1.1 | 11 59 31 | O 92% |
| 395.6 | 25.3 | A | 131 | 0.8 | 5 41 54 | O 93% |
| 403.8 | 24.8 | A | 94.0 | 0.6 | 20 8 73 | O 93% |
| 404.4 | 24.7 | A | 32.3 | 0.2 | 56 39 5 | O 96% |
| 408.5 | 24.5 | A | 29.0 | 0.2 | 88 12 0 | O 91% |
| 410.2 | 24.4 | A | 59.8 | 0.4 | 18 53 29 | O 95% |
| 417.7 | 23.9 | A | 64.0 | 0.4 | 5 58 37 | O 94% |
| 422.9 | 23.6 | A | 108 | 0.7 | 3 3 95 | O 93%; stretches Zn–O |
| 426.0 | 23.5 | A | 27.8 | 0.2 | 23 10 67 | O 98% |
| 427.3 | 23.4 | A | 1.80 | 0.0 | 37 43 20 | O 98% |
| 431.1 | 23.2 | A | 39.4 | 0.3 | 99 0 1 | O 98% |
| 432.3 | 23.1 | A | 17.1 | 0.1 | 6 87 6 | O 95% |
| 434.7 | 23.0 | A | 33.4 | 0.2 | 1 57 42 | O 98% |
| 437.9 | 22.8 | A | 77.6 | 0.5 | 6 1 93 | O 97% |
| 440.6 | 22.7 | A | 3.97 | 0.0 | 63 37 0 | O 97% |
| 441.6 | 22.6 | A | 12.2 | 0.1 | 8 88 3 | O 98% |
| 445.1 | 22.5 | A | 57.7 | 0.4 | 0 8 92 | O 96% |
| 446.3 | 22.4 | A | 60.7 | 0.4 | 0 45 54 | O 98% |
| 447.4 | 22.3 | A | 40.1 | 0.3 | 54 19 27 | O 97% |
| 450.6 | 22.2 | A | 60.4 | 0.4 | 5 34 61 | O 96% |
| 458.6 | 21.8 | A | 5.36 | 0.0 | 25 43 32 | O 95% |
| 459.8 | 21.8 | A | 22.7 | 0.1 | 32 2 66 | O 95%; stretches Zn–O |
| 471.9 | 21.2 | A | 57.8 | 0.4 | 68 10 22 | O 90%; stretches Zn–O |
| 476.8 | 21.0 | A | 14.6 | 0.1 | 90 1 9 | O 88%; stretches Zn–O |
| 480.2 | 20.8 | A | 14.9 | 0.1 | 38 9 53 | O 94%; stretches Zn–O |
| 486.5 | 20.6 | A | 6.12 | 0.0 | 60 40 0 | O 95%; stretches Zn–O |
| 499.5 | 20.0 | A | 28.9 | 0.2 | 6 61 34 | O 96%; stretches Zn–O |
| 504.6 | 19.8 | A | 16.9 | 0.1 | 12 51 36 | O 93% |
| 511.3 | 19.6 | A | 12.7 | 0.1 | 1 10 88 | O 93%; stretches Zn–O |
| 516.8 | 19.4 | A | 19.6 | 0.1 | 17 44 39 | O 97%; stretches Zn–O |
| 522.6 | 19.1 | A | 21.0 | 0.1 | 2 87 11 | O 90%; stretches Zn–O |
| 525.7 | 19.0 | A | 16.5 | 0.1 | 5 43 52 | O 97% |
| 528.8 | 18.9 | A | 80.0 | 0.5 | 16 74 10 | O 88%; stretches Zn–O |
| 529.9 | 18.9 | A | 36.9 | 0.2 | 35 1 63 | O 94% |
| 533.5 | 18.7 | A | 0.537 | 0.0 | 0 97 2 | O 96% |
| 541.1 | 18.5 | A | 23.2 | 0.2 | 1 24 74 | O 95% |
| 544.9 | 18.4 | A | 7.66 | 0.0 | 0 7 92 | O 96% |
| 556.4 | 18.0 | A | 60.2 | 0.4 | 90 7 3 | O 88%; stretches Zn–O |
| 564.1 | 17.7 | A | 2.09 | 0.0 | 48 45 6 | O 96% |
| 569.0 | 17.6 | A | 2.65 | 0.0 | 22 1 77 | O 98% |
| 571.4 | 17.5 | A | 0.731 | 0.0 | 10 23 67 | O 100% |
| 583.3 | 17.1 | A | 2.51 | 0.0 | 25 1 75 | O 98%; stretches Zn–O |
| 595.0 | 16.8 | A | 19.7 | 0.1 | 48 41 11 | O 94%; stretches Zn–O |
| 609.9 | 16.4 | A | 18.5 | 0.1 | 59 37 5 | O 95%; stretches Zn–O |
| 613.0 | 16.3 | A | 22.1 | 0.1 | 13 54 33 | O 95%; stretches Zn–O |
| 633.7 | 15.8 | A | 93.8 | 0.6 | 43 10 47 | O 96%; stretches Zn–O |
| 643.9 | 15.5 | A | 26.4 | 0.2 | 26 43 32 | O 95%; stretches Zn–O |
| 665.0 | 15.0 | A | 29.6 | 0.2 | 14 6 81 | O 97%; stretches Zn–O |

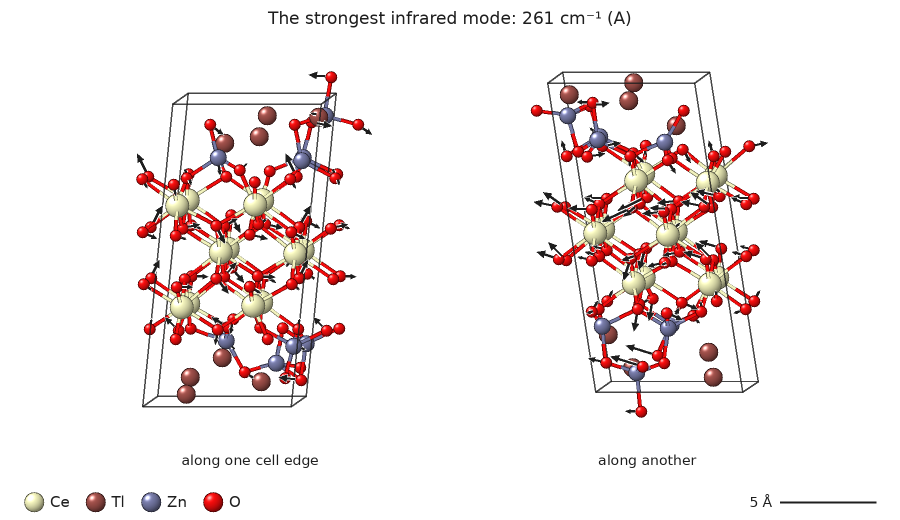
The strongest infrared mode of polymorph S1 of Ce3Tl2Zn2O9, at 261 cm⁻¹ (A). Its kinetic energy and motion: O 76%. The arrows give the atoms' displacements, much enlarged and seen along two edges of the cell. Those under 15% of the largest are left out.

## The spectrum

A line's oscillator tensor is S(αβ) = 4π(e²/4πε₀) p(α) p(β)/V, with e²/4πε₀ = 14.400 eV Å and V = 964.57 Å³, times 521.47² to put it in cm⁻². With ε∞, from the permittivity's run, in the last row:

| cm⁻¹ | S xx | yy | zz | yz | xz | xy |
| --- | --- | --- | --- | --- | --- | --- |
| 26.0 | 59 | 72 | 12 | -30 | 27 | -65 |
| 29.6 | 21 | 90 | 326 | 171 | 83 | 44 |
| 31.8 | 3 | 21 | 48 | 32 | 13 | 8 |
| 34.5 | 110 | 92 | 0 | -1 | 1 | -101 |
| 35.9 | 79 | 176 | 477 | 290 | -194 | -118 |
| 38.3 | 453 | 165 | 382 | 251 | -416 | -274 |
| 40.9 | 5 | 42 | 138 | -76 | -26 | 15 |
| 42.0 | 121 | 418 | 432 | -425 | 229 | -225 |
| 44.7 | 88 | 202 | 255 | 227 | -149 | -133 |
| 45.2 | 29 | 1 | 173 | -13 | -71 | 5 |
| 48.7 | 321 | 218 | 851 | -431 | 523 | -265 |
| 50.5 | 1072 | 241 | 257 | 249 | -525 | -508 |
| 52.6 | 255 | 305 | 1028 | 560 | -512 | -279 |
| 56.2 | 878 | 674 | 0 | -10 | 12 | -769 |
| 57.9 | 141 | 265 | 507 | 366 | 267 | 193 |
| 60.2 | 19 | 601 | 17 | -101 | 18 | -106 |
| 61.3 | 117 | 83 | 13 | 33 | 40 | 99 |
| 62.9 | 78 | 122 | 3337 | -637 | -510 | 97 |
| 66.5 | 420 | 140 | 57 | 89 | -155 | -243 |
| 67.0 | 967 | 2183 | 1 | 51 | -34 | -1453 |
| 71.3 | 36 | 291 | 69 | -142 | -50 | 103 |
| 73.1 | 0 | 1031 | 170 | 419 | -9 | -22 |
| 74.8 | 17 | 645 | 128 | -288 | -46 | 103 |
| 76.6 | 942 | 1201 | 52 | 251 | -222 | -1063 |
| 78.0 | 444 | 257 | 1104 | -533 | -700 | 338 |
| 79.6 | 43 | 168 | 84 | -119 | 60 | -85 |
| 84.2 | 3619 | 18 | 2076 | -192 | 2741 | -254 |
| 84.9 | 306 | 40 | 1 | 5 | 15 | 110 |
| 88.4 | 1463 | 2495 | 2722 | -2606 | 1995 | -1910 |
| 92.3 | 1353 | 1419 | 23 | 181 | 177 | 1386 |
| 94.0 | 2129 | 524 | 62 | 181 | -365 | -1057 |
| 97.8 | 1929 | 277 | 196 | 233 | 615 | 731 |
| 99.6 | 1154 | 436 | 120 | 229 | 373 | 709 |
| 100.5 | 0 | 5 | 42 | -14 | 4 | -1 |
| 101.1 | 763 | 428 | 3 | 36 | -48 | -571 |
| 102.7 | 365 | 384 | 75 | -170 | -166 | 375 |
| 103.3 | 1 | 276 | 55 | 123 | -7 | -15 |
| 104.1 | 264 | 31 | 25 | 28 | -80 | -91 |
| 107.0 | 366 | 606 | 26 | 126 | -98 | -471 |
| 107.6 | 876 | 8 | 2 | 3 | -37 | -81 |
| 108.7 | 41 | 806 | 187 | -389 | 87 | -181 |
| 108.7 | 51 | 25 | 363 | -96 | -136 | 36 |
| 111.2 | 39 | 98 | 260 | -160 | -101 | 62 |
| 111.8 | 156 | 124 | 158 | -140 | -157 | 139 |
| 117.1 | 1433 | 545 | 860 | 685 | 1110 | 884 |
| 117.3 | 23 | 6 | 99 | 24 | -48 | -12 |
| 121.5 | 378 | 212 | 341 | 269 | -359 | -283 |
| 122.1 | 2604 | 568 | 956 | 737 | 1578 | 1217 |
| 123.2 | 944 | 9 | 1067 | 96 | 1003 | 90 |
| 124.6 | 259 | 17 | 265 | -67 | 262 | -66 |
| 126.3 | 266 | 25 | 68 | 41 | 134 | 81 |
| 127.7 | 60 | 2075 | 582 | -1099 | 188 | -354 |
| 129.2 | 1693 | 231 | 87 | 141 | -383 | -625 |
| 131.1 | 1468 | 451 | 806 | -603 | -1087 | 814 |
| 132.2 | 1726 | 1570 | 30 | -215 | 226 | -1646 |
| 134.2 | 23 | 986 | 477 | -686 | -104 | 150 |
| 135.3 | 3982 | 3201 | 937 | -1732 | 1932 | -3570 |
| 139.2 | 5 | 306 | 41 | 111 | -15 | -40 |
| 142.1 | 346 | 2400 | 65 | 394 | -150 | -911 |
| 143.2 | 3473 | 6189 | 12 | 267 | -200 | -4636 |
| 149.3 | 17791 | 79 | 615 | 221 | 3309 | 1186 |
| 151.1 | 246 | 10 | 365 | -60 | 299 | -49 |
| 157.1 | 795 | 4180 | 9 | -194 | 84 | -1823 |
| 160.7 | 1118 | 7942 | 0 | 2 | 1 | 2979 |
| 161.2 | 467 | 89 | 3766 | -580 | -1326 | 204 |
| 166.4 | 121 | 1192 | 1575 | 1370 | -437 | -380 |
| 167.7 | 273 | 2070 | 2256 | -2161 | -784 | 751 |
| 170.0 | 3665 | 2375 | 583 | -1176 | 1462 | -2950 |
| 171.5 | 3032 | 7 | 179 | 36 | -736 | -149 |
| 180.0 | 7 | 1701 | 3694 | -2506 | 166 | -113 |
| 180.4 | 2016 | 348 | 1 | 19 | 46 | 838 |
| 184.3 | 219 | 4614 | 528 | 1561 | -340 | -1005 |
| 185.9 | 27 | 591 | 4246 | -1584 | -340 | 127 |
| 189.0 | 3035 | 1004 | 14238 | 3782 | 6574 | 1746 |
| 191.4 | 1738 | 1320 | 3015 | 1995 | 2289 | 1515 |
| 193.4 | 251 | 326 | 165 | 231 | -203 | -286 |
| 195.8 | 735 | 231 | 179 | -203 | -362 | 412 |
| 197.0 | 2815 | 2451 | 629 | -1242 | 1331 | -2627 |
| 200.1 | 65 | 81 | 1266 | 321 | 288 | 73 |
| 201.3 | 151 | 816 | 0 | 8 | 3 | 351 |
| 205.2 | 8117 | 17 | 1277 | 149 | -3219 | -375 |
| 208.9 | 995 | 506 | 1169 | -769 | 1079 | -710 |
| 211.6 | 2324 | 2150 | 2445 | 2293 | 2384 | 2235 |
| 213.3 | 6844 | 154 | 9080 | -1182 | -7883 | 1026 |
| 218.4 | 26297 | 7333 | 2205 | 4021 | -7614 | -13887 |
| 221.9 | 8386 | 11416 | 770 | 2965 | 2541 | 9785 |
| 222.7 | 1500 | 6452 | 964 | -2494 | -1202 | 3111 |
| 224.5 | 1329 | 3312 | 12780 | -6507 | -4121 | 2098 |
| 226.2 | 9142 | 3958 | 282 | -1057 | -1606 | 6015 |
| 227.8 | 3552 | 6189 | 2880 | -4222 | 3198 | -4688 |
| 232.2 | 1444 | 5551 | 358 | -1411 | 720 | -2832 |
| 234.3 | 9725 | 22481 | 129 | -1702 | 1119 | -14786 |
| 236.2 | 7712 | 9036 | 7137 | -8031 | 7419 | -8348 |
| 239.2 | 9703 | 31843 | 9504 | -17396 | -9603 | 17578 |
| 239.9 | 33472 | 6261 | 5869 | -6062 | -14016 | 14476 |
| 240.9 | 1811 | 21805 | 1386 | 5498 | 1585 | 6284 |
| 242.3 | 1429 | 5922 | 1248 | -2719 | -1336 | 2909 |
| 246.3 | 5804 | 33904 | 3014 | 10109 | 4183 | 14028 |
| 251.1 | 12142 | 167379 | 5447 | 30196 | 8133 | 45082 |
| 251.8 | 53715 | 10453 | 8288 | -9308 | 21100 | -23696 |
| 253.7 | 510 | 79860 | 923 | -8587 | -686 | 6384 |
| 257.0 | 1428 | 8575 | 0 | 30 | -12 | -3500 |
| 259.7 | 143302 | 255 | 418 | -326 | -7736 | 6043 |
| 261.0 | 161480 | 37299 | 64 | 1541 | -3207 | -77609 |
| 264.5 | 403 | 110500 | 63 | -2632 | -159 | 6677 |
| 268.4 | 531 | 83983 | 605 | -7127 | 567 | -6680 |
| 269.1 | 63959 | 28216 | 20 | 755 | -1137 | -42482 |
| 271.1 | 41523 | 4207 | 2334 | 3133 | 9844 | 13216 |
| 276.7 | 21248 | 25551 | 4235 | 10402 | -9486 | -23300 |
| 279.5 | 79778 | 32308 | 2508 | 9002 | 14145 | 50769 |
| 281.3 | 34466 | 22263 | 33488 | -27305 | -33974 | 27701 |
| 287.9 | 27607 | 1690 | 30217 | 7147 | 28882 | 6831 |
| 289.0 | 29 | 660 | 4844 | 1788 | -375 | -138 |
| 293.2 | 5081 | 483 | 162 | -280 | -909 | 1566 |
| 297.2 | 17475 | 5 | 255 | 36 | -2111 | -295 |
| 301.8 | 61 | 444 | 474 | -459 | 170 | -164 |
| 306.8 | 9741 | 6546 | 11799 | 8789 | -10721 | -7985 |
| 310.3 | 7963 | 1190 | 106246 | -11247 | 29086 | -3079 |
| 315.6 | 1449 | 7668 | 4692 | 5998 | 2608 | 3334 |
| 328.9 | 1156 | 2499 | 65416 | 12785 | -8696 | -1700 |
| 330.0 | 15 | 465 | 159175 | 8601 | 1552 | 84 |
| 333.6 | 244 | 104 | 33201 | -1859 | -2847 | 159 |
| 337.1 | 17465 | 4245 | 38117 | -12721 | -25801 | 8611 |
| 338.3 | 18400 | 71 | 29762 | 1453 | -23401 | -1143 |
| 341.6 | 2161 | 6309 | 11608 | -8558 | -5009 | 3692 |
| 345.2 | 2995 | 11273 | 5 | -249 | -128 | 5811 |
| 347.2 | 15177 | 8455 | 16207 | 11706 | -15684 | -11328 |
| 348.2 | 25221 | 10694 | 566 | 2460 | 3777 | 16423 |
| 349.0 | 320 | 2958 | 12888 | -6175 | -2030 | 973 |
| 351.9 | 11690 | 4599 | 20650 | -9745 | 15537 | -7332 |
| 352.8 | 62 | 15939 | 16199 | 16068 | -1006 | -997 |
| 357.9 | 17250 | 2054 | 1810 | 1928 | -5587 | -5952 |
| 359.4 | 39 | 3803 | 1651 | 2506 | 254 | 386 |
| 365.1 | 9235 | 3296 | 14834 | 6993 | -11704 | -5517 |
| 365.9 | 4998 | 3 | 794 | -46 | -1992 | 114 |
| 368.6 | 2 | 13743 | 4274 | -7664 | 90 | -161 |
| 371.6 | 3906 | 7862 | 7996 | -7929 | 5589 | -5542 |
| 371.7 | 6395 | 13962 | 730 | -3192 | -2160 | 9449 |
| 374.1 | 7712 | 411 | 9030 | 1926 | -8345 | -1780 |
| 384.6 | 2598 | 1561 | 1727 | -1642 | -2118 | 2014 |
| 385.9 | 368 | 20 | 32503 | 813 | -3459 | -87 |
| 392.3 | 3956 | 21571 | 11247 | -15576 | 6671 | -9238 |
| 395.6 | 1393 | 11263 | 14799 | 12911 | -4540 | -3961 |
| 403.8 | 3839 | 1552 | 14292 | 4710 | 7407 | 2441 |
| 404.4 | 3758 | 2630 | 364 | 979 | 1170 | 3144 |
| 408.5 | 5344 | 709 | 12 | -92 | -253 | 1946 |
| 410.2 | 2259 | 6652 | 3616 | 4904 | 2858 | 3876 |
| 417.7 | 730 | 7717 | 4958 | 6185 | 1902 | 2373 |
| 422.9 | 619 | 576 | 21378 | -3508 | 3637 | -597 |
| 426.0 | 1352 | 591 | 3884 | 1516 | 2291 | 894 |
| 427.3 | 141 | 160 | 76 | -110 | -103 | 150 |
| 431.1 | 8132 | 5 | 102 | -22 | 909 | -198 |
| 432.3 | 230 | 3121 | 231 | 849 | -231 | -848 |
| 434.7 | 69 | 3956 | 2968 | -3426 | 451 | -521 |
| 437.9 | 949 | 230 | 15067 | 1861 | 3782 | 467 |
| 440.6 | 522 | 306 | 2 | -26 | -33 | 400 |
| 441.6 | 212 | 2250 | 85 | -437 | -134 | 690 |
| 445.1 | 45 | 921 | 11120 | -3199 | 711 | -205 |
| 446.3 | 52 | 5736 | 6914 | -6298 | -597 | 544 |
| 447.4 | 4501 | 1607 | 2286 | -1917 | 3208 | -2690 |
| 450.6 | 638 | 4267 | 7742 | 5748 | 2222 | 1650 |
| 458.6 | 279 | 484 | 359 | 417 | 317 | 367 |
| 459.8 | 1545 | 89 | 3126 | -527 | 2198 | -371 |
| 471.9 | 8186 | 1206 | 2714 | -1809 | -4714 | 3142 |
| 476.8 | 2765 | 31 | 262 | 91 | -851 | -295 |
| 480.2 | 1194 | 274 | 1641 | 671 | 1400 | 572 |
| 486.5 | 762 | 518 | 0 | -9 | -11 | 628 |
| 499.5 | 351 | 3659 | 2038 | 2730 | 845 | 1133 |
| 504.6 | 435 | 1825 | 1287 | -1533 | -748 | 891 |
| 511.3 | 38 | 271 | 2353 | -799 | 301 | -102 |
| 516.8 | 678 | 1819 | 1596 | -1704 | -1041 | 1111 |
| 522.6 | 89 | 3830 | 471 | -1343 | 205 | -584 |
| 525.7 | 183 | 1487 | 1774 | -1624 | 570 | -522 |
| 528.8 | 2629 | 12350 | 1756 | -4657 | 2149 | -5698 |
| 529.9 | 2727 | 100 | 4889 | 698 | -3652 | -522 |
| 533.5 | 0 | 110 | 3 | -17 | 1 | -4 |
| 541.1 | 65 | 1177 | 3616 | 2063 | -486 | -277 |
| 544.9 | 6 | 116 | 1482 | -414 | -96 | 27 |
| 556.4 | 11360 | 878 | 361 | 563 | -2026 | -3158 |
| 564.1 | 211 | 199 | 28 | -74 | -76 | 204 |
| 569.0 | 122 | 3 | 429 | -38 | 229 | -21 |
| 571.4 | 15 | 36 | 102 | -60 | 39 | -23 |
| 583.3 | 130 | 3 | 393 | -34 | 226 | -20 |
| 595.0 | 1985 | 1690 | 451 | -873 | -947 | 1831 |
| 609.9 | 2266 | 1423 | 176 | 500 | -631 | -1796 |
| 613.0 | 588 | 2489 | 1549 | -1964 | -955 | 1210 |
| 633.7 | 8418 | 1947 | 9268 | -4248 | -8832 | 4048 |
| 643.9 | 1419 | 2362 | 1739 | -2027 | -1571 | 1831 |
| 665.0 | 838 | 361 | 4991 | -1342 | -2045 | 550 |
| ε∞ | 6.748 | 6.872 | 6.472 | -0.030 | -0.153 | -0.025 |

Each line is a damped oscillator, which adds S/(ω₀² − ω² − iγω) to ε∞. A harmonic calculation gives no γ, so for drawing and tabulating the curves it is set to 3 cm⁻¹ plus 2% of ω₀, which is a setting and not a result. The peaks' heights rest on that, and their areas don't. With the complex index N = √ε, the reflectivity at normal incidence is |(N − 1)/(N + 1)|² and the absorption coefficient is 4πω Im N, with ω in cm⁻¹. Where a line is strong enough for its longitudinal frequency to lie well above it compared with the damping, the real part of the permittivity along its polarisation is negative over much of the range between the two, so light of that polarisation is strongly reflected there (a reststrahlen band), with a peak reflectivity that depends on the assumed damping. The permittivity has off-diagonal entries, which mix the polarisations, so these curves from its diagonal are approximate.

| cm⁻¹ | ε xx (real, imaginary) | ε yy (real, imaginary) | ε zz (real, imaginary) | Reflectivity along x, y, z (%) | Mean absorption (cm⁻¹) |
| --- | --- | --- | --- | --- | --- |
| 8 | 27.24, 0.06 | 26.69, 0.06 | 21.38, 0.08 | 46.0 45.7 41.5 | 0.687 |
| 16 | 27.59, 0.15 | 27.07, 0.16 | 21.88, 0.20 | 46.3 45.9 42.0 | 3.44 |
| 24 | 28.48, 0.58 | 28.08, 0.70 | 23.27, 0.69 | 46.8 46.6 43.1 | 19.3 |
| 32 | 29.42, 1.14 | 28.29, 1.50 | 22.94, 2.85 | 47.4 46.8 43.1 | 72.7 |
| 40 | 27.68, 2.98 | 28.29, 3.05 | 21.88, 5.14 | 46.5 46.9 42.7 | 187 |
| 48 | 31.04, 4.76 | 28.15, 3.01 | 21.96, 6.93 | 48.7 46.8 43.4 | 289 |
| 56 | 26.46, 5.83 | 28.41, 5.41 | 19.20, 4.37 | 46.2 47.3 40.2 | 367 |
| 64 | 28.42, 3.33 | 28.85, 5.11 | 12.30, 10.91 | 47.0 47.5 39.4 | 596 |
| 72 | 28.23, 2.57 | 26.13, 6.91 | 17.22, 2.54 | 46.8 46.2 37.7 | 367 |
| 80 | 30.48, 5.18 | 22.55, 3.81 | 17.93, 4.32 | 48.5 42.9 39.0 | 461 |
| 88 | 26.27, 8.65 | 26.60, 7.71 | 15.09, 8.32 | 46.8 46.7 38.8 | 961 |
| 96 | 24.55, 8.83 | 23.05, 3.86 | 14.96, 1.72 | 45.8 43.3 34.9 | 603 |
| 104 | 22.87, 5.11 | 24.43, 3.64 | 16.92, 1.41 | 43.5 44.3 37.2 | 466 |
| 112 | 26.10, 3.21 | 25.20, 2.51 | 17.81, 2.13 | 45.5 44.7 38.3 | 382 |
| 120 | 29.60, 6.49 | 28.33, 2.87 | 18.94, 3.55 | 48.2 46.9 39.7 | 637 |
| 128 | 29.33, 7.26 | 30.33, 6.29 | 17.19, 3.14 | 48.2 48.6 37.9 | 863 |
| 136 | 26.10, 9.21 | 27.55, 8.75 | 16.78, 2.72 | 46.9 47.6 37.3 | 1163 |
| 144 | 30.96, 10.86 | 23.80, 10.96 | 18.84, 1.24 | 49.9 46.2 39.2 | 1328 |
| 152 | 15.81, 13.08 | 29.02, 4.33 | 20.25, 1.94 | 43.3 47.5 40.6 | 1369 |
| 160 | 23.42, 5.15 | 28.52, 12.01 | 22.66, 4.83 | 43.9 49.1 43.3 | 1430 |
| 168 | 28.49, 6.20 | 26.59, 7.46 | 20.11, 5.56 | 47.5 46.6 41.4 | 1343 |
| 176 | 27.50, 4.28 | 29.99, 4.00 | 23.25, 3.81 | 46.5 48.0 43.5 | 859 |
| 184 | 31.84, 4.36 | 32.37, 7.39 | 25.52, 9.19 | 49.1 49.8 46.5 | 1484 |
| 192 | 34.65, 6.55 | 34.28, 5.44 | 13.41, 11.03 | 50.8 50.5 40.1 | 1948 |
| 200 | 39.24, 7.17 | 38.35, 5.24 | 18.11, 4.66 | 52.9 52.4 39.3 | 1286 |
| 208 | 43.34, 11.63 | 46.42, 6.22 | 22.70, 6.16 | 55.1 55.6 43.7 | 1717 |
| 216 | 49.13, 21.90 | 56.68, 12.76 | 19.81, 8.68 | 58.5 59.2 42.6 | 3006 |
| 224 | 40.65, 22.42 | 57.09, 24.96 | 20.80, 12.52 | 56.5 60.8 45.4 | 4347 |
| 232 | 52.37, 22.36 | 71.46, 34.49 | 20.82, 8.13 | 59.3 64.5 43.1 | 4250 |
| 240 | 50.87, 41.65 | 66.47, 63.41 | 17.31, 14.25 | 62.8 67.8 44.9 | 7931 |
| 248 | 70.01, 44.19 | 76.59, 100.03 | 18.39, 9.18 | 65.5 72.6 41.9 | 8869 |
| 256 | 78.83, 93.06 | -18.15, 97.50 | 16.50, 6.40 | 72.0 77.4 38.7 | 14022 |
| 264 | -36.88, 106.50 | -9.97, 103.73 | 22.98, 4.45 | 80.5 76.9 43.4 | 18430 |
| 272 | -34.77, 70.58 | -60.87, 61.93 | 29.53, 7.77 | 79.0 84.8 48.4 | 19180 |
| 280 | -40.51, 69.11 | -51.41, 42.83 | 31.80, 20.80 | 80.2 84.8 53.5 | 20194 |
| 288 | -45.44, 31.87 | -43.29, 14.64 | 20.99, 21.97 | 85.3 91.0 51.2 | 19233 |
| 296 | -33.29, 18.47 | -28.56, 7.14 | 25.77, 11.33 | 85.3 91.7 47.5 | 15437 |
| 304 | -24.55, 11.24 | -19.02, 6.36 | 41.51, 21.81 | 85.3 87.2 56.5 | 14183 |
| 312 | -20.49, 8.80 | -14.84, 6.07 | 17.16, 42.98 | 84.9 83.4 61.5 | 16166 |
| 320 | -13.31, 5.12 | -11.83, 4.55 | 29.84, 26.42 | 83.4 82.6 55.2 | 12667 |
| 328 | -5.74, 6.02 | -6.61, 4.38 | 36.26, 76.77 | 60.8 69.2 69.3 | 14121 |
| 336 | -1.38, 14.41 | -2.17, 6.30 | -23.93, 58.42 | 50.3 43.8 75.7 | 16207 |
| 344 | -5.12, 16.04 | -0.63, 12.31 | -23.98, 29.30 | 57.3 46.7 76.1 | 16455 |
| 352 | -13.16, 15.66 | -7.62, 13.54 | -21.39, 24.49 | 69.8 61.2 75.3 | 18717 |
| 360 | -12.77, 10.66 | -7.05, 8.11 | -16.37, 12.68 | 72.8 62.4 76.1 | 16773 |
| 368 | -11.57, 8.73 | -4.93, 10.66 | -11.53, 11.95 | 73.0 55.1 69.3 | 15798 |
| 376 | -12.09, 6.08 | -9.12, 6.90 | -9.28, 9.60 | 79.1 70.5 66.8 | 15985 |
| 384 | -9.02, 3.49 | -4.71, 4.76 | -4.95, 12.25 | 80.7 58.8 55.5 | 13604 |
| 392 | -6.90, 3.22 | -4.07, 8.68 | -8.22, 11.30 | 75.6 52.2 63.1 | 14184 |
| 400 | -5.27, 3.17 | -6.92, 5.34 | -8.25, 8.14 | 68.7 67.2 65.9 | 13970 |
| 408 | -5.55, 3.84 | -5.17, 4.24 | -7.08, 6.16 | 66.7 63.0 65.7 | 13305 |
| 416 | -4.95, 2.17 | -4.61, 3.70 | -3.88, 5.72 | 74.1 62.2 52.5 | 12011 |
| 424 | -3.34, 2.13 | -3.96, 2.53 | -4.79, 7.71 | 63.3 64.8 55.0 | 11763 |
| 432 | -3.37, 2.76 | -2.63, 2.73 | -3.88, 5.50 | 58.4 51.7 52.8 | 10964 |
| 440 | -2.89, 1.81 | -2.29, 2.75 | -3.95, 6.71 | 62.4 48.1 52.0 | 10894 |
| 448 | -2.34, 1.85 | -2.74, 3.08 | -5.79, 6.41 | 55.7 51.0 60.3 | 11575 |
| 456 | -1.72, 1.31 | -2.74, 1.57 | -5.75, 3.30 | 54.1 63.9 70.4 | 10698 |
| 464 | -0.90, 1.38 | -1.69, 0.90 | -4.32, 1.96 | 36.9 62.4 72.4 | 8940 |
| 472 | -0.83, 2.23 | -0.88, 0.81 | -3.06, 1.59 | 31.5 46.8 67.0 | 8080 |
| 480 | -1.35, 1.50 | -0.23, 0.67 | -2.29, 1.22 | 44.6 27.2 64.3 | 7124 |
| 488 | -0.82, 0.81 | 0.42, 0.69 | -1.41, 0.86 | 44.8 7.1 58.6 | 5456 |
| 496 | -0.15, 0.55 | 1.03, 0.99 | -0.53, 0.93 | 26.0 4.5 33.1 | 4034 |
| 504 | 0.38, 0.51 | 1.04, 1.17 | -0.11, 1.10 | 6.9 5.9 19.7 | 3485 |
| 512 | 0.88, 0.50 | 1.54, 1.12 | 0.26, 1.19 | 1.7 5.0 12.6 | 2949 |
| 520 | 1.32, 0.65 | 1.93, 1.77 | 0.62, 1.22 | 2.2 9.1 8.6 | 3211 |
| 528 | 1.47, 1.05 | 1.06, 2.56 | 0.68, 1.65 | 4.6 15.4 11.3 | 4602 |
| 536 | 1.38, 0.74 | 0.36, 1.33 | 0.49, 1.25 | 2.8 12.1 10.1 | 3756 |
| 544 | 1.92, 0.67 | 0.85, 0.72 | 0.53, 1.06 | 3.8 3.3 8.2 | 2672 |
| 552 | 2.29, 1.27 | 1.33, 0.48 | 0.82, 0.58 | 7.2 1.5 2.4 | 2111 |
| 560 | 1.35, 1.36 | 1.64, 0.38 | 1.24, 0.40 | 6.6 2.0 1.1 | 2010 |
| 568 | 1.53, 0.60 | 1.95, 0.28 | 1.60, 0.34 | 2.4 2.9 1.8 | 1125 |
| 576 | 1.96, 0.37 | 2.26, 0.23 | 1.89, 0.29 | 3.1 4.1 2.7 | 756 |
| 584 | 2.32, 0.33 | 2.55, 0.24 | 2.16, 0.28 | 4.5 5.4 3.8 | 687 |
| 592 | 2.59, 0.43 | 2.78, 0.36 | 2.42, 0.27 | 5.8 6.4 4.9 | 814 |
| 600 | 2.70, 0.44 | 2.87, 0.39 | 2.65, 0.28 | 6.2 6.9 5.9 | 839 |
| 608 | 2.88, 0.52 | 3.03, 0.51 | 2.91, 0.36 | 7.1 7.7 7.0 | 1029 |
| 616 | 2.94, 0.48 | 2.92, 0.48 | 3.04, 0.45 | 7.2 7.2 7.6 | 1052 |
| 624 | 3.23, 0.54 | 3.10, 0.33 | 3.32, 0.57 | 8.5 7.7 8.9 | 1040 |
| 632 | 3.18, 0.98 | 3.26, 0.40 | 3.26, 1.09 | 9.1 8.4 9.6 | 1802 |
| 640 | 2.76, 0.73 | 3.27, 0.41 | 2.78, 0.84 | 7.0 8.5 7.3 | 1556 |
| 648 | 2.85, 0.40 | 3.25, 0.32 | 2.89, 0.52 | 6.8 8.3 7.1 | 978 |
| 656 | 3.07, 0.24 | 3.39, 0.18 | 3.15, 0.44 | 7.5 8.8 8.1 | 668 |
| 664 | 3.23, 0.22 | 3.53, 0.15 | 3.18, 0.61 | 8.2 9.3 8.4 | 746 |
| 672 | 3.34, 0.15 | 3.65, 0.11 | 3.06, 0.38 | 8.6 9.8 7.6 | 499 |
| 680 | 3.48, 0.11 | 3.77, 0.08 | 3.23, 0.20 | 9.1 10.2 8.2 | 299 |
| 688 | 3.61, 0.08 | 3.88, 0.07 | 3.40, 0.13 | 9.6 10.7 8.8 | 219 |
| 696 | 3.72, 0.07 | 3.98, 0.06 | 3.54, 0.10 | 10.1 11.0 9.4 | 178 |
| 704 | 3.83, 0.06 | 4.07, 0.06 | 3.66, 0.08 | 10.5 11.4 9.8 | 154 |
| 712 | 3.92, 0.06 | 4.15, 0.05 | 3.77, 0.07 | 10.8 11.7 10.2 | 137 |
| 720 | 4.01, 0.05 | 4.23, 0.05 | 3.86, 0.07 | 11.1 12.0 10.6 | 124 |
| 728 | 4.09, 0.05 | 4.31, 0.04 | 3.95, 0.06 | 11.4 12.2 10.9 | 115 |
| 736 | 4.16, 0.05 | 4.38, 0.04 | 4.03, 0.05 | 11.7 12.5 11.2 | 106 |
| 744 | 4.24, 0.04 | 4.45, 0.04 | 4.11, 0.05 | 12.0 12.7 11.5 | 99.7 |
| 752 | 4.31, 0.04 | 4.51, 0.04 | 4.18, 0.05 | 12.2 13.0 11.8 | 93.8 |
| 760 | 4.37, 0.04 | 4.58, 0.04 | 4.25, 0.04 | 12.5 13.2 12.0 | 88.7 |
| 768 | 4.43, 0.04 | 4.63, 0.03 | 4.31, 0.04 | 12.7 13.4 12.2 | 84.2 |

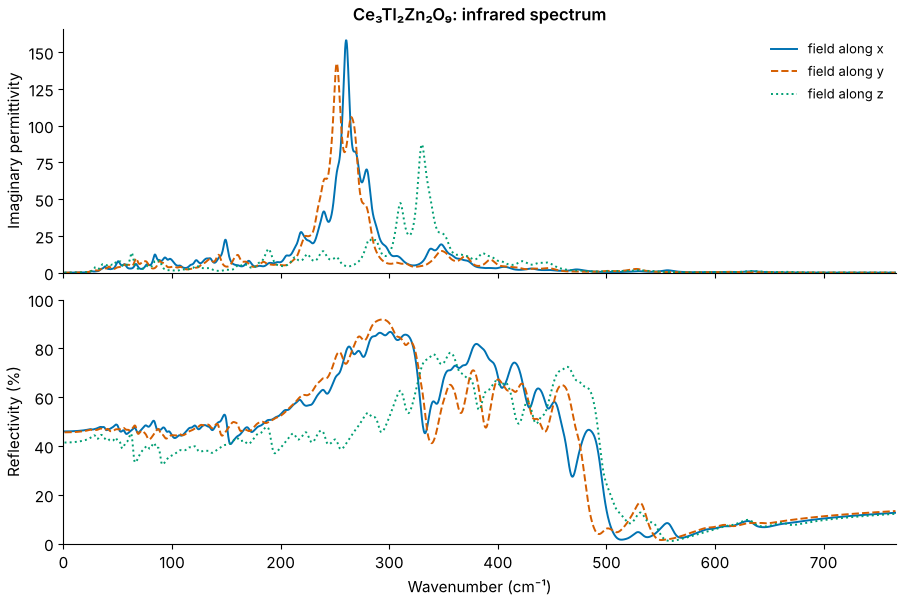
The imaginary permittivity (top) and the reflectivity at normal incidence (bottom) of polymorph S1 of Ce3Tl2Zn2O9, for light polarised along each Cartesian axis. Each line has an assumed width of 3 cm⁻¹ plus 2% of its frequency.

Without damping, the widest bands of negative permittivity are 311–328 cm⁻¹ along x; 282–301 cm⁻¹ along y; 480–496 cm⁻¹ along z. Any weak mode's break, however narrow, ends a band here, so the whole band can be much wider.

## Error bars

The whole strength is 15448 ± 527 km/mol per formula unit. Worked out again, it changes by 526.3 with the Born charges raised by the program's estimate of their error.

The error bars are numerical, and rounded up. They leave out the functional's own error, which is usually the larger, and all effects of temperature.

## Limits

Widths are assumed. Overtones, combinations, free carriers and the shifts that a powder's grains cause are left out.
